# Isotope shifts of the vibrations: K3TaNbRuO9, polymorph F1

The nominal charges in K3TaNbRuO9 are K +1, Ta +5, Nb +5, Ru +5 and O -2.

## Ordering S67 (P1)

It stands for 50% of the polymorph at 300 K. Its modes are its own, so what follows isn't averaged with other orderings.

The modes are from r²SCAN+rVV10 with a Hubbard U of 3.45 eV on Ru, in our DFT code. The log of the vibrations tells of the spins and the U.

Changing an isotope changes the masses and leaves the force constants alone, so the shifts show which atoms each line belongs to. The dynamical matrix was built again from the force constants that were calculated for the vibrations at Γ, with each of the elements below in turn given another mass, and modes were paired by the overlap of their eigenvectors. A star marks a pair whose squared overlap is under 0.7, where the new mass mixes neighbouring modes and the shift means little. The masses are physical constants.

| Element | Usual mass (amu) | Substituted mass (amu) |
| --- | --- | --- |
| O | 15.999 | 17.999 |
| K | 39.098 | 40.962 |

| cm⁻¹ | Symmetry | O's share (%), and shift with ¹⁸O (cm⁻¹) | K's share (%), and shift with ⁴¹K (cm⁻¹) |
| --- | --- | --- | --- |
| 62.8 | A | 2, -0.08 | 1, -0.01 |
| 77.3 | A | 1, -0.05 | 1, -0.02 |
| 77.6 | A | 1, -0.06 | 1, -0.01 |
| 78.8 | A | 1, -0.04 | 1, -0.01 |
| 81.9 | A | 2, -0.08 | 1, -0.01 |
| 115.3 | A | 36, -2.53 | 13, -0.36 |
| 118.2 | A | 35, -2.53 | 12, -0.33 |
| 125.3 | A | 6, -0.48 | 20, -0.62 |
| 127.9 | A | 7, -0.62 | 27, -0.83 |
| 132.4 | A | 35, -2.87 | 21, -0.68 |
| 135.0 | A | 6, -0.45 | 21, -0.70 |
| 141.0 | A | 7, -0.63 | 31, -1.04 |
| 147.4 | A | 19, -1.65 | 47, -1.64 |
| 151.1 | A | 19, -1.85 | 42, -1.59 |
| 152.5 | A | 15, -1.51 | 56, -2.04 |
| 154.6 | A | 20, -2.13 | 56, -2.04 |
| 156.1 | A | 15, -1.63 | 62, -2.28 |
| 157.5 | A | 23, -2.35 | 56, -2.09 |
| 163.2 | A | 6, -0.67 | 61, -2.45 |
| 163.9 | A | 35, -0.84* | 52, -2.72* |
| 164.3 | A | 65, -9.34* | 28, -0.13* |
| 164.8 | A | 11, -0.63 | 60, -2.62 |
| 166.6 | A | 7, -0.85 | 77, -3.07 |
| 167.6 | A | 9, -1.32 | 78, -3.08 |
| 168.2 | A | 9, -1.02 | 81, -3.21 |
| 168.5 | A | 11, -1.22 | 67, -2.63 |
| 169.8 | A | 6, -0.90* | 80, -3.19 |
| 170.5 | A | 10, -1.20* | 74, -2.86* |
| 170.9 | A | 6, -0.89 | 82, -3.24* |
| 172.0 | A | 7, -1.11* | 78, -3.20 |
| 173.3 | A | 6, -0.58 | 84, -3.38 |
| 173.9 | A | 13, -1.84* | 76, -3.13 |
| 174.3 | A | 15, -1.97* | 73, -3.10 |
| 175.2 | A | 17, -2.03* | 71, -3.12* |
| 175.7 | A | 4, -0.49 | 84, -3.37 |
| 176.0 | A | 6, -0.56* | 88, -3.43* |
| 176.8 | A | 14, -1.06* | 78, -3.12 |
| 177.8 | A | 6, -0.80 | 88, -3.61 |
| 179.4 | A | 11, -0.94 | 80, -3.30 |
| 182.2 | A | 8, -0.93 | 88, -3.72 |
| 187.5 | A | 5, -0.91 | 78, -3.39 |
| 189.6 | A | 3, -0.51 | 77, -3.29 |
| 195.5 | A | 5, -0.71* | 69, -3.06 |
| 197.1 | A | 7, -0.88 | 67, -2.97 |
| 199.2 | A | 13, -0.61* | 61, -2.79 |
| 199.6 | A | 16, -1.86* | 65, -3.31 |
| 201.3 | A | 29, -7.38* | 52, -2.69* |
| 202.0 | A | 9, 1.63* | 88, -4.29 |
| 203.2 | A | 21, -1.21* | 74, -2.96 |
| 204.6 | A | 34, -3.89* | 57, -2.79 |
| 205.3 | A | 73, -11.26* | 23, -1.01 |
| 205.5 | A | 34, -5.48* | 55, -2.76 |
| 206.1 | A | 33, -3.12* | 59, -2.72* |
| 206.8 | A | 66, -8.98* | 29, -1.12* |
| 207.6 | A | 54, -4.89* | 36, -1.60 |
| 208.2 | A | 50, -3.93* | 38, -1.49 |
| 209.2 | A | 85, -11.60* | 11, -0.44 |
| 210.6 | A | 61, -7.23* | 28, -1.36 |
| 211.6 | A | 62, -6.86* | 27, -1.24 |
| 212.0 | A | 77, -10.63* | 17, -0.66 |
| 214.3 | A | 81, -9.00* | 16, -0.82 |
| 215.3 | A | 71, -8.99 | 26, -1.28 |
| 216.3 | A | 48, -5.43* | 33, -1.49 |
| 220.5 | A | 46, -5.98* | 32, -1.59 |
| 224.9 | A | 72, -10.88* | 14, -0.86 |
| 225.5 | A | 64, -8.52* | 19, -0.93 |
| 226.8 | A | 49, -5.60* | 24, -1.09 |
| 229.4 | A | 45, -5.65* | 26, -1.25 |
| 231.5 | A | 53, -6.42* | 22, -1.11 |
| 231.6 | A | 60, -8.94* | 16, -0.74 |
| 233.6 | A | 68, -8.98* | 14, -0.70 |
| 236.9 | A | 71, -9.53 | 11, -0.55 |
| 239.2 | A | 47, -7.70* | 13, -0.68 |
| 240.4 | A | 55, -7.24* | 14, -0.72 |
| 242.2 | A | 57, -7.72* | 12, -0.64 |
| 246.4 | A | 62, -9.23* | 7, -0.38 |
| 248.4 | A | 63, -9.24* | 7, -0.39 |
| 252.2 | A | 62, -9.72 | 10, -0.56 |
| 252.6 | A | 75, -10.78* | 5, -0.28 |
| 253.8 | A | 71, -8.76* | 4, -0.23 |
| 260.0 | A | 92, -13.69 | 1, -0.08 |
| 262.0 | A | 68, -10.20 | 6, -0.33 |
| 267.8 | A | 62, -9.04 | 5, -0.29 |
| 271.8 | A | 92, -14.69 | 2, -0.15 |
| 273.1 | A | 29, -4.78 | 12, -0.75 |
| 277.8 | A | 47, -7.09 | 9, -0.57 |
| 282.3 | A | 43, -7.03 | 10, -0.60 |
| 284.5 | A | 37, -6.21 | 7, -0.45 |
| 288.0 | A | 32, -5.02 | 8, -0.51 |
| 293.9 | A | 44, -7.27* | 4, -0.27 |
| 294.2 | A | 49, -9.42* | 3, -0.21 |
| 297.9 | A | 39, -7.46* | 5, -0.34 |
| 302.6 | A | 46, -8.27* | 4, -0.29 |
| 308.1 | A | 67, -15.88* | 2, -0.14 |
| 309.1 | A | 69, -7.98* | 2, -0.11 |
| 310.0 | A | 88, -15.20* | 1, -0.04 |
| 312.0 | A | 71, -14.36* | 2, -0.14 |
| 314.7 | A | 53, -10.08* | 3, -0.21 |
| 317.5 | A | 65, -11.09* | 1, -0.10 |
| 320.6 | A | 54, -7.10* | 2, -0.15 |
| 322.2 | A | 66, -11.07* | 1, -0.09 |
| 324.3 | A | 81, -16.76* | 1, -0.05 |
| 326.3 | A | 91, -17.03* | 0, -0.03 |
| 330.8 | A | 76, -16.02* | 1, -0.07 |
| 332.4 | A | 84, -17.43* | 1, -0.09 |
| 332.6 | A | 98, -18.67 | 1, -0.08 |
| 334.4 | A | 98, -18.66 | 1, -0.08 |
| 334.6 | A | 93, -18.69* | 1, -0.07 |
| 335.0 | A | 98, -18.79* | 1, -0.04 |
| 335.5 | A | 89, -14.78* | 0, -0.04 |
| 336.4 | A | 77, -12.59* | 1, -0.10 |
| 338.1 | A | 56, -9.93 | 2, -0.14 |
| 348.9 | A | 94, -18.33 | 0, -0.02 |
| 361.6 | A | 91, -18.49 | 0, -0.02 |
| 368.9 | A | 99, -20.85 | 0, -0.04 |
| 377.7 | A | 97, -21.09 | 0, -0.03 |
| 380.2 | A | 96, -20.70 | 0, -0.01 |
| 381.5 | A | 92, -19.80 | 0, -0.01 |
| 388.1 | A | 93, -20.60 | 0, -0.03 |
| 388.9 | A | 90, -19.68 | 0, -0.02 |
| 390.8 | A | 84, -19.17* | 0, -0.03 |
| 392.3 | A | 89, -19.68* | 0, -0.03 |
| 393.5 | A | 91, -19.97 | 0, -0.02 |
| 398.6 | A | 88, -19.61 | 0, -0.01 |
| 403.5 | A | 74, -16.49* | 1, -0.06 |
| 403.7 | A | 95, -22.65 | 0, -0.03 |
| 405.5 | A | 69, -16.37* | 1, -0.07 |
| 405.6 | A | 93, -22.79 | 0, -0.03 |
| 414.1 | A | 94, -20.15* | 0, -0.02 |
| 416.4 | A | 89, -19.21 | 0, -0.03 |
| 430.0 | A | 92, -22.61 | 0, -0.02 |
| 432.1 | A | 93, -23.04 | 0, -0.02 |
| 438.4 | A | 86, -21.48 | 1, -0.05 |
| 438.7 | A | 89, -22.24 | 1, -0.05 |
| 441.6 | A | 90, -22.64 | 0, -0.02 |
| 444.2 | A | 83, -20.55* | 1, -0.07 |
| 444.7 | A | 93, -23.53 | 0, -0.02 |
| 445.3 | A | 87, -21.89* | 0, -0.03 |
| 448.5 | A | 90, -22.38 | 0, -0.03 |
| 455.9 | A | 73, -19.22 | 0, -0.01 |
| 459.5 | A | 68, -17.86 | 0, 0.00 |
| 464.7 | A | 84, -21.84 | 0, -0.03 |
| 479.9 | A | 95, -25.82 | 0, -0.01 |
| 486.2 | A | 96, -26.53 | 0, -0.01 |
| 490.1 | A | 98, -27.21 | 0, -0.01 |
| 503.9 | A | 98, -28.29 | 0, -0.01 |
| 505.1 | A | 97, -27.87 | 0, 0.00 |
| 508.2 | A | 98, -28.19 | 0, -0.01 |
| 511.0 | A | 98, -28.65 | 0, 0.00 |
| 518.0 | A | 98, -28.86 | 0, 0.00 |
| 518.9 | A | 98, -28.85 | 0, 0.00 |
| 521.4 | A | 98, -29.22 | 0, 0.00 |
| 525.1 | A | 98, -29.17 | 0, 0.00 |
| 529.5 | A | 99, -30.02 | 0, 0.00 |
| 533.2 | A | 99, -30.17 | 0, 0.00 |
| 539.1 | A | 100, -30.66 | 0, 0.00 |
| 545.0 | A | 99, -30.75 | 0, 0.00 |
| 545.9 | A | 99, -31.04 | 0, 0.00 |
| 548.3 | A | 100, -31.23 | 0, 0.00 |
| 550.1 | A | 100, -31.29 | 0, 0.00 |
| 557.9 | A | 99, -31.67 | 0, 0.00 |
| 560.8 | A | 100, -31.97 | 0, 0.00 |
| 572.5 | A | 100, -32.65 | 0, 0.00 |
| 579.3 | A | 100, -33.08 | 0, 0.00 |
| 581.4 | A | 100, -33.18 | 0, 0.00 |
| 589.3 | A | 100, -33.68 | 0, 0.00 |
| 785.0 | A | 98, -44.19 | 0, -0.02 |
| 792.9 | A | 99, -44.75 | 0, -0.04 |
| 805.6 | A | 97, -44.82 | 0, -0.03 |
| 836.2 | A | 97, -46.57 | 0, -0.04 |
| 844.1 | A | 97, -46.99 | 0, -0.02 |
| 849.5 | A | 98, -47.54 | 0, -0.02 |
| 860.5 | A | 97, -47.90 | 0, -0.03 |
| 868.5 | A | 98, -48.46 | 0, -0.02 |
| 888.6 | A | 97, -49.48 | 0, -0.02 |
| 900.1 | A | 98, -50.32 | 0, -0.01 |
| 910.0 | A | 99, -51.27 | 0, -0.01 |

For a small change of mass, or a mode that the element dominates, and unless the mode mixes with a near one of its own symmetry, a shift is close to ω[√(1 − s(1 − m/m′)) − 1], where m and m′ are the two masses and s is the element's share of the kinetic energy. That is exact for a diatomic molecule, and for any mode to first order in the change of mass. For the mode at 910 cm⁻¹ (A) with ¹⁸O that is 910.0 × [√(1 − 0.986 × 0.1111) − 1] = -51.28 cm⁻¹, against -51.27 from the whole matrix. The shifts are harmonic, and leave out the change of volume and the disorder of a mixture of isotopes.

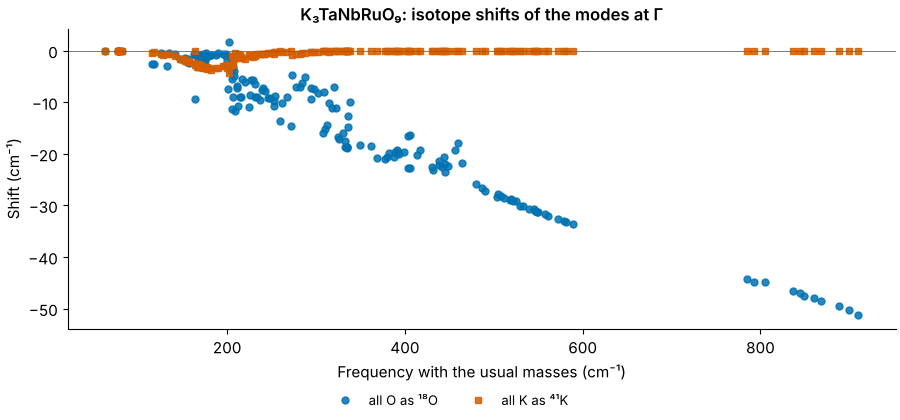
How far each real mode at Γ of ordering S67 (P1) moves when all atoms of one element are given another isotope's mass.

## Ordering F1-11 (P1)

It stands for 50% of the polymorph at 300 K. Its modes are its own, so what follows isn't averaged with other orderings.

The modes are from r²SCAN+rVV10 with a Hubbard U of 3.45 eV on Ru, in our DFT code. The log of the vibrations tells of the spins and the U.

Changing an isotope changes the masses and leaves the force constants alone, so the shifts show which atoms each line belongs to. The dynamical matrix was built again from the force constants that were calculated for the vibrations at Γ, with each of the elements below in turn given another mass, and modes were paired by the overlap of their eigenvectors. A star marks a pair whose squared overlap is under 0.7, where the new mass mixes neighbouring modes and the shift means little. The masses are physical constants.

| Element | Usual mass (amu) | Substituted mass (amu) |
| --- | --- | --- |
| O | 15.999 | 17.999 |
| K | 39.098 | 40.962 |

| cm⁻¹ | Symmetry | O's share (%), and shift with ¹⁸O (cm⁻¹) | K's share (%), and shift with ⁴¹K (cm⁻¹) |
| --- | --- | --- | --- |
| 94.4 | A | 21, -1.30 | 6, -0.13 |
| 100.0 | A | 17, -1.11 | 6, -0.14 |
| 105.3 | A | 5, -0.30 | 8, -0.20 |
| 110.0 | A | 25, -1.57 | 9, -0.25 |
| 114.4 | A | 10, -0.70 | 10, -0.27 |
| 118.5 | A | 35, -2.55 | 11, -0.32 |
| 127.9 | A | 3, -0.28 | 12, -0.37 |
| 130.1 | A | 15, -1.07 | 20, -0.64 |
| 136.4 | A | 11, -0.87 | 14, -0.47 |
| 148.4 | A | 8, -0.78 | 41, -1.45 |
| 150.0 | A | 7, -0.68 | 40, -1.44 |
| 156.7 | A | 9, -0.98 | 51, -1.95 |
| 159.2 | A | 10, -1.07 | 63, -2.40 |
| 160.9 | A | 12, -1.31 | 72, -2.70 |
| 162.0 | A | 8, -0.95 | 79, -2.99 |
| 164.5 | A | 12, -1.49 | 72, -2.80 |
| 165.7 | A | 12, -1.37 | 73, -2.87 |
| 167.0 | A | 9, -0.98 | 73, -2.84 |
| 167.9 | A | 12, -1.56 | 72, -2.86 |
| 168.4 | A | 14, -1.79 | 60, -2.43 |
| 169.8 | A | 13, -1.38 | 60, -2.44* |
| 170.9 | A | 9, -1.95* | 80, -3.30* |
| 171.9 | A | 12, -0.85* | 79, -3.07 |
| 174.2 | A | 18, -2.44 | 71, -2.95 |
| 175.0 | A | 14, -1.79 | 75, -3.23* |
| 175.2 | A | 10, -0.80 | 76, -2.97* |
| 177.3 | A | 12, -1.99 | 75, -3.45* |
| 177.8 | A | 9, -0.51 | 81, -3.00* |
| 180.7 | A | 8, -0.99 | 84, -3.55 |
| 181.4 | A | 8, -0.91 | 83, -3.47 |
| 182.5 | A | 8, -0.87 | 77, -3.11 |
| 184.3 | A | 5, -0.67 | 88, -3.73 |
| 186.0 | A | 7, -0.90 | 79, -3.34 |
| 201.8 | A | 35, -1.14* | 58, -3.22 |
| 202.7 | A | 68, -10.77* | 29, -0.93* |
| 203.7 | A | 53, -6.86* | 41, -1.29* |
| 204.1 | A | 28, -2.03* | 64, -3.44* |
| 205.1 | A | 26, -2.09 | 68, -3.56* |
| 205.8 | A | 52, -7.35* | 42, -1.63 |
| 206.6 | A | 64, -6.19* | 32, -1.29 |
| 207.7 | A | 60, -6.53 | 35, -1.55 |
| 209.6 | A | 93, -11.87* | 6, -0.24 |
| 218.4 | A | 25, -4.27 | 49, -2.44 |
| 219.8 | A | 27, -4.35 | 48, -2.41 |
| 221.3 | A | 34, -5.34 | 45, -2.25 |
| 223.6 | A | 48, -7.84* | 33, -1.74 |
| 226.8 | A | 65, -8.73 | 23, -1.19 |
| 229.5 | A | 51, -7.85* | 28, -1.47 |
| 230.7 | A | 62, -9.84* | 24, -1.27 |
| 231.8 | A | 65, -8.40 | 18, -0.93 |
| 232.7 | A | 67, -7.10* | 19, -0.91 |
| 233.1 | A | 61, -8.88* | 22, -1.10 |
| 235.1 | A | 53, -6.34 | 20, -1.00 |
| 237.8 | A | 50, -6.76 | 23, -1.18 |
| 243.5 | A | 62, -8.15 | 13, -0.66 |
| 246.9 | A | 70, -8.99 | 10, -0.54 |
| 248.1 | A | 64, -8.81 | 10, -0.55 |
| 255.8 | A | 65, -9.64 | 9, -0.49 |
| 258.0 | A | 65, -9.52* | 8, -0.46 |
| 260.0 | A | 76, -11.09* | 4, -0.24 |
| 261.3 | A | 73, -11.13 | 5, -0.26 |
| 262.2 | A | 72, -10.58 | 6, -0.33 |
| 267.3 | A | 78, -12.03 | 3, -0.17 |
| 271.1 | A | 77, -12.22 | 3, -0.18 |
| 277.9 | A | 69, -11.60 | 3, -0.21 |
| 279.8 | A | 71, -11.96 | 3, -0.19 |
| 280.9 | A | 51, -6.34 | 5, -0.29 |
| 286.8 | A | 51, -8.77 | 4, -0.22 |
| 299.1 | A | 41, -4.79* | 4, -0.25 |
| 300.9 | A | 43, -13.71* | 3, -0.23 |
| 304.1 | A | 84, -13.68* | 1, -0.08 |
| 306.6 | A | 40, -7.42* | 2, -0.16 |
| 308.9 | A | 50, -7.06* | 3, -0.20 |
| 312.5 | A | 84, -17.73* | 1, -0.07 |
| 314.1 | A | 73, -8.87* | 2, -0.13 |
| 325.7 | A | 71, -13.05 | 1, -0.06 |
| 328.7 | A | 71, -13.42 | 1, -0.06 |
| 332.0 | A | 69, -13.11 | 1, -0.07 |
| 333.0 | A | 69, -12.75 | 1, -0.08 |
| 336.0 | A | 76, -14.79 | 1, -0.06 |
| 337.5 | A | 72, -14.10 | 1, -0.07 |
| 348.8 | A | 87, -16.83 | 0, -0.04 |
| 351.8 | A | 82, -15.82 | 1, -0.04 |
| 356.0 | A | 86, -17.27 | 0, -0.03 |
| 361.6 | A | 82, -16.45 | 1, -0.04 |
| 366.8 | A | 87, -18.12 | 0, -0.03 |
| 370.4 | A | 83, -17.20 | 0, -0.03 |
| 376.3 | A | 94, -19.96 | 0, -0.03 |
| 377.9 | A | 94, -20.08 | 0, -0.03 |
| 381.0 | A | 93, -20.18 | 0, -0.02 |
| 385.1 | A | 94, -20.52 | 0, -0.02 |
| 386.6 | A | 93, -20.38 | 0, -0.02 |
| 387.7 | A | 93, -20.56 | 0, -0.02 |
| 401.4 | A | 98, -22.49 | 0, -0.02 |
| 404.0 | A | 98, -22.51 | 0, -0.02 |
| 411.6 | A | 97, -22.79 | 0, -0.01 |
| 412.6 | A | 97, -22.77 | 0, -0.01 |
| 429.2 | A | 92, -22.45 | 0, -0.01 |
| 438.6 | A | 89, -22.14 | 0, -0.03 |
| 443.5 | A | 79, -19.68 | 1, -0.05 |
| 445.7 | A | 78, -19.34 | 1, -0.05 |
| 447.4 | A | 80, -20.47 | 0, -0.04 |
| 448.3 | A | 80, -19.98 | 0, -0.04 |
| 449.5 | A | 81, -20.26 | 0, -0.03 |
| 452.1 | A | 76, -19.03 | 1, -0.05 |
| 481.6 | A | 96, -26.43 | 0, -0.01 |
| 486.1 | A | 97, -26.63 | 0, -0.01 |
| 490.6 | A | 94, -25.89 | 0, -0.01 |
| 500.1 | A | 97, -27.61 | 0, -0.01 |
| 502.5 | A | 98, -28.16 | 0, -0.01 |
| 506.0 | A | 97, -28.03 | 0, 0.00 |
| 522.5 | A | 99, -29.51 | 0, 0.00 |
| 524.9 | A | 99, -29.83 | 0, 0.00 |
| 530.2 | A | 100, -30.18 | 0, 0.00 |
| 531.7 | A | 99, -30.14 | 0, 0.00 |
| 537.0 | A | 98, -29.89 | 0, 0.00 |
| 541.0 | A | 99, -30.60 | 0, 0.00 |
| 549.5 | A | 99, -31.21 | 0, 0.00 |
| 553.1 | A | 99, -31.32 | 0, 0.00 |
| 554.2 | A | 99, -31.48 | 0, 0.00 |
| 557.1 | A | 100, -31.75 | 0, 0.00 |
| 560.5 | A | 99, -31.82 | 0, 0.00 |
| 572.1 | A | 99, -32.45 | 0, 0.00 |
| 580.0 | A | 100, -33.02 | 0, 0.00 |
| 783.3 | A | 98, -44.03 | 0, -0.02 |
| 802.2 | A | 98, -44.89 | 0, -0.02 |
| 831.7 | A | 98, -46.57 | 0, -0.02 |
| 853.2 | A | 98, -47.85 | 0, -0.03 |
| 862.7 | A | 98, -48.40 | 0, -0.03 |
| 871.3 | A | 98, -48.84 | 0, -0.03 |
| 896.2 | A | 98, -50.23 | 0, -0.01 |
| 908.1 | A | 98, -50.86 | 0, -0.02 |

For a small change of mass, or a mode that the element dominates, and unless the mode mixes with a near one of its own symmetry, a shift is close to ω[√(1 − s(1 − m/m′)) − 1], where m and m′ are the two masses and s is the element's share of the kinetic energy. That is exact for a diatomic molecule, and for any mode to first order in the change of mass. For the mode at 908 cm⁻¹ (A) with ¹⁸O that is 908.1 × [√(1 − 0.980 × 0.1111) − 1] = -50.88 cm⁻¹, against -50.86 from the whole matrix. The shifts are harmonic, and leave out the change of volume and the disorder of a mixture of isotopes.

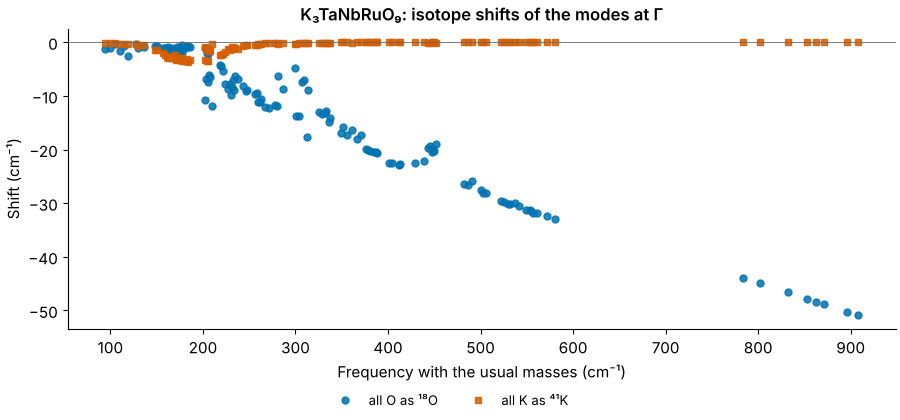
How far each real mode at Γ of ordering F1-11 (P1) moves when all atoms of one element are given another isotope's mass.
